# Piezoelectricity, polarisation and second harmonics: Ba12Zr2Ti2Si3Ge3Pb2O36, polymorph F1

The nominal charges in Ba12Zr2Ti2Si3Ge3Pb2O36 are Ba +2, Zr +4, Ti +4, Si +4, Ge +4, Pb +4 and O -2.

The state of this polymorph that was run is F1-1.

## Strained cells

The point group 1 has no inversion centre, so a strain can polarise the crystal. The relaxed cell was strained in each of the six ways, in both senses, with the atoms held at their fractional places. Each cell gave its polarisation as a Berry phase, its stress and its forces, in r²SCAN+rVV10 in our DFT code, on a mesh of 3×3×3 k-points. Shears are engineering strains, and a positive stress is a tension. The phases are along the cell's three vectors, in cycles, and only their changes mean anything. For each cell our DFT code printed the axis, the mesh, and the electronic, ionic and total phases, and returned the stress in GPa, as xx, yy, zz, yz, xz and xy, and the forces in eV/Å:

```
strain xx +1%
b1 3×3×3 0.93472434 217.09112727 218.02585162
b2 3×3×3 0.51038930 239.36386336 239.87425266
b3 3×3×3 0.49004858 261.54828258 262.03833116
stress 2.6477 0.8609 0.8910 -0.0067 0.0029 0.0676
O1 0.05316 -0.03711 0.02131
O2 -0.02235 0.00953 0.02651
O3 0.20206 0.09922 0.09792
O4 0.03223 0.02521 0.00730
O5 -0.06410 0.06129 0.08551
O6 -0.06324 0.02935 -0.08243
O7 -0.06979 0.06532 -0.08268
O8 -0.09481 0.01565 0.09181
O9 0.22107 0.09546 -0.10586
O10 0.10116 0.04741 0.00562
O11 0.05473 -0.02987 -0.01217
O12 -0.05245 0.01470 -0.03346
O13 -0.00267 0.00842 0.00433
O14 0.06631 -0.04283 -0.05492
O15 0.01454 -0.01271 0.02972
O16 -0.01551 0.00862 -0.03356
O17 -0.06452 0.04146 0.05309
O18 0.00804 -0.00630 -0.01175
O19 0.02096 -0.00997 0.02482
O20 -0.05684 0.03521 0.02286
O21 -0.02410 -0.02597 -0.00075
O22 -0.22322 -0.10211 0.10016
O23 0.06602 -0.02670 -0.08395
O24 0.06179 -0.06337 0.08743
O25 0.06400 -0.03051 0.08021
O26 0.05514 -0.05864 -0.08449
O27 -0.01709 -0.02342 -0.00353
O28 -0.21357 -0.10429 -0.09486
O29 0.02241 -0.00751 -0.02277
O30 -0.05986 0.03770 -0.02377
O31 -0.06724 0.03638 -0.04856
O32 0.00225 -0.00962 0.00797
O33 0.02497 -0.01191 -0.03063
O34 -0.01396 0.01676 0.02898
O35 0.00128 0.01064 -0.00749
O36 0.07158 -0.03732 0.04719
Si1 0.01333 0.00646 -0.08584
Si2 -0.04999 -0.12778 -0.02775
Si3 -0.01156 -0.00867 0.08444
Ti1 -0.00455 -0.00105 -0.07357
Ti2 -0.00323 -0.00505 0.07782
Ge1 -0.05761 -0.13485 0.00823
Ge2 0.06275 0.13905 0.01460
Ge3 0.05759 0.13528 -0.00923
Zr1 -0.01895 -0.00494 -0.02608
Zr2 -0.01312 -0.01478 0.02811
Ba1 0.00495 0.01610 -0.00311
Ba2 -0.03826 -0.00999 -0.00420
Ba3 -0.00046 0.01571 -0.00388
Ba4 -0.04569 -0.01064 0.00511
Ba5 -0.04282 -0.00114 0.00248
Ba6 0.04461 -0.00170 0.00148
Ba7 0.04538 0.00798 -0.00721
Ba8 -0.00308 -0.01082 0.00049
Ba9 0.04214 0.00999 0.00309
Ba10 -0.00513 -0.02033 0.00417
Ba11 -0.03689 -0.00030 -0.00416
Ba12 0.04214 -0.00195 0.00762
Pb1 0.00273 0.00482 0.00225
Pb2 -0.00262 0.00040 0.00002

strain xx -1%
b1 3×3×3 0.93396427 217.09112727 218.02509155
b2 3×3×3 0.51004722 239.36386336 239.87391058
b3 3×3×3 0.48972082 261.54828258 262.03800340
stress -2.8271 -0.9322 -0.9533 0.0083 -0.0012 -0.0916
O1 -0.05307 0.03805 -0.02335
O2 0.02319 -0.01056 -0.02922
O3 -0.20648 -0.10513 -0.10370
O4 -0.03222 -0.02745 -0.00712
O5 0.06224 -0.06256 -0.08845
O6 0.06398 -0.02953 0.08891
O7 0.06745 -0.06525 0.08526
O8 0.09388 -0.01409 -0.09444
O9 -0.22505 -0.10345 0.11189
O10 -0.10197 -0.04879 -0.00726
O11 -0.05294 0.02598 0.01105
O12 0.05378 -0.01564 0.03600
O13 0.00233 -0.00937 -0.00593
O14 -0.06771 0.04443 0.05673
O15 -0.01894 0.01316 -0.03445
O16 0.01841 -0.00970 0.03854
O17 0.06648 -0.04282 -0.05391
O18 -0.00845 0.00661 0.01441
O19 -0.02355 0.01303 -0.03018
O20 0.05720 -0.03694 -0.02551
O21 0.02372 0.02771 0.00272
O22 0.22695 0.11000 -0.10611
O23 -0.06799 0.02863 0.09130
O24 -0.05843 0.06179 -0.08894
O25 -0.06508 0.03131 -0.08719
O26 -0.05348 0.06020 0.08892
O27 0.01415 0.02492 0.00288
O28 0.21826 0.11007 0.10023
O29 -0.02338 0.00839 0.02575
O30 0.06013 -0.03888 0.02613
O31 0.06744 -0.03455 0.04747
O32 -0.00018 0.00603 -0.01248
O33 -0.02856 0.01092 0.03343
O34 0.01708 -0.01682 -0.03154
O35 -0.00301 -0.00701 0.01161
O36 -0.07098 0.03547 -0.04653
Si1 -0.01097 -0.00922 0.09770
Si2 0.05928 0.14033 0.03137
Si3 0.00823 0.01160 -0.09626
Ti1 0.00339 0.00431 0.06756
Ti2 0.00594 0.00387 -0.07507
Ge1 0.06551 0.14853 -0.00934
Ge2 -0.07134 -0.15346 -0.01703
Ge3 -0.06422 -0.14799 0.01054
Zr1 0.01656 0.01070 0.02923
Zr2 0.01920 0.01166 -0.03237
Ba1 -0.00579 -0.01599 0.00398
Ba2 0.04395 0.01018 0.00374
Ba3 0.00231 -0.01722 0.00488
Ba4 0.05068 0.01199 -0.00549
Ba5 0.04624 0.00108 -0.00274
Ba6 -0.04749 0.00093 -0.00067
Ba7 -0.04914 -0.00951 0.00779
Ba8 0.00192 0.01196 -0.00149
Ba9 -0.04818 -0.01029 -0.00256
Ba10 0.00576 0.02044 -0.00491
Ba11 0.03928 -0.00020 0.00528
Ba12 -0.04477 0.00266 -0.00888
Pb1 -0.00328 -0.00473 -0.00255
Pb2 0.00173 0.00022 0.00039

strain yy +1%
b1 3×3×3 0.93443502 217.09112727 218.02556229
b2 3×3×3 0.50991333 239.36386336 239.87377669
b3 3×3×3 0.48953878 261.54828258 262.03782136
stress 0.8665 2.6403 0.8468 0.0093 0.0063 -0.1200
O1 0.09793 -0.26844 0.13592
O2 -0.00284 -0.02858 -0.03741
O3 0.09348 0.12108 0.07657
O4 0.00864 0.00473 -0.02342
O5 -0.07211 0.14332 0.13123
O6 -0.02018 0.04280 -0.00880
O7 -0.07084 0.15949 -0.13117
O8 -0.01407 0.04694 0.00614
O9 0.08608 0.11443 -0.07096
O10 0.02412 0.02237 0.02818
O11 0.10317 -0.37731 -0.14320
O12 -0.01891 0.00118 0.01869
O13 -0.00976 0.04556 -0.03814
O14 0.04245 -0.08222 -0.03925
O15 -0.00890 0.02137 0.00978
O16 0.00504 -0.02180 -0.00830
O17 -0.04221 0.08409 0.04025
O18 0.00807 -0.04470 0.03682
O19 0.00590 0.02797 -0.03246
O20 -0.09953 0.26003 0.13134
O21 -0.00947 -0.00248 -0.02779
O22 -0.08964 -0.11183 0.07064
O23 0.01893 -0.04559 -0.00796
O24 0.07472 -0.15151 0.13345
O25 0.02317 -0.04705 0.01219
O26 0.07418 -0.14155 -0.13031
O27 -0.00946 -0.00857 0.02402
O28 -0.09905 -0.11910 -0.07502
O29 0.00091 0.02464 0.03584
O30 -0.09919 0.26149 -0.12866
O31 -0.03191 0.07740 -0.04102
O32 0.01209 -0.04999 -0.03694
O33 -0.00096 0.02197 -0.01265
O34 0.00587 -0.01717 0.01183
O35 -0.01307 0.05215 0.03405
O36 0.03063 -0.07595 0.04132
Si1 -0.00605 -0.00654 -0.00091
Si2 -0.10952 0.14278 0.14206
Si3 0.00671 0.00331 0.00009
Ti1 -0.00870 -0.00034 -0.21450
Ti2 0.00112 -0.00151 0.21796
Ge1 -0.11024 0.09284 -0.13220
Ge2 0.11437 -0.08279 -0.13374
Ge3 0.11595 -0.08089 0.12434
Zr1 -0.00176 -0.00810 0.00942
Zr2 -0.00515 -0.00246 0.00341
Ba1 0.00318 0.03991 -0.01891
Ba2 0.00402 0.03704 0.01097
Ba3 0.00682 0.03263 0.02231
Ba4 0.00833 0.04064 -0.01241
Ba5 -0.02286 -0.03884 0.01696
Ba6 0.02563 0.03749 -0.01929
Ba7 -0.00837 -0.04024 0.01339
Ba8 -0.00732 -0.03795 -0.02477
Ba9 -0.00467 -0.03281 -0.00733
Ba10 -0.00381 -0.03722 0.01876
Ba11 -0.02470 -0.04410 -0.01516
Ba12 0.02657 0.03682 0.01544
Pb1 0.00168 0.00943 0.00056
Pb2 -0.00449 0.00167 -0.00122

strain yy -1%
b1 3×3×3 0.93425586 217.09112727 218.02538313
b2 3×3×3 0.51053400 239.36386336 239.87439736
b3 3×3×3 0.49022712 261.54828258 262.03850970
stress -0.9261 -2.8067 -0.9169 -0.0099 -0.0052 0.1357
O1 -0.10773 0.28170 -0.15041
O2 0.00200 0.02973 0.03985
O3 -0.09764 -0.11714 -0.08011
O4 -0.01401 -0.00710 0.02510
O5 0.07677 -0.14417 -0.13738
O6 0.02080 -0.04214 0.00956
O7 0.07506 -0.15967 0.13775
O8 0.01261 -0.04593 -0.00314
O9 -0.08760 -0.11142 0.07296
O10 -0.02680 -0.02129 -0.03018
O11 -0.11179 0.39500 0.15725
O12 0.01915 -0.00014 -0.01967
O13 0.01096 -0.04934 0.04198
O14 -0.04538 0.08484 0.04033
O15 0.01114 -0.02024 -0.01283
O16 -0.00698 0.02023 0.01095
O17 0.04559 -0.08697 -0.04061
O18 -0.00929 0.04813 -0.04035
O19 -0.00753 -0.02727 0.03150
O20 0.10950 -0.27328 -0.14569
O21 0.01589 0.00437 0.03026
O22 0.09048 0.10872 -0.07286
O23 -0.02065 0.04691 0.00938
O24 -0.07858 0.15041 -0.13875
O25 -0.02404 0.04696 -0.01350
O26 -0.07998 0.14289 0.13803
O27 0.01518 0.01113 -0.02576
O28 0.10292 0.11458 0.07805
O29 -0.00003 -0.02551 -0.03762
O30 0.10889 -0.27431 0.14249
O31 0.03202 -0.07630 0.04015
O32 -0.01255 0.05017 0.03892
O33 0.00414 -0.02191 0.01356
O34 -0.00917 0.01669 -0.01257
O35 0.01376 -0.05197 -0.03548
O36 -0.02955 0.07470 -0.04107
Si1 0.01043 0.00486 0.00154
Si2 0.11900 -0.16287 -0.15493
Si3 -0.01159 -0.00063 -0.00053
Ti1 0.00678 0.00271 0.22003
Ti2 0.00219 0.00047 -0.22630
Ge1 0.12038 -0.10421 0.14425
Ge2 -0.12493 0.09244 0.14477
Ge3 -0.12630 0.09173 -0.13557
Zr1 -0.00218 0.01276 -0.01168
Zr2 0.00977 -0.00174 -0.00332
Ba1 -0.00412 -0.04280 0.02104
Ba2 -0.00270 -0.04080 -0.01196
Ba3 -0.00589 -0.03687 -0.02377
Ba4 -0.00940 -0.04390 0.01294
Ba5 0.02434 0.04274 -0.01615
Ba6 -0.02715 -0.04248 0.01972
Ba7 0.00973 0.04293 -0.01391
Ba8 0.00700 0.04209 0.02614
Ba9 0.00305 0.03568 0.00800
Ba10 0.00510 0.04029 -0.02098
Ba11 0.02617 0.04785 0.01469
Ba12 -0.02790 -0.03988 -0.01503
Pb1 -0.00282 -0.01006 -0.00065
Pb2 0.00348 -0.00137 0.00162

strain zz +1%
b1 3×3×3 0.93371593 217.09112727 218.02484320
b2 3×3×3 0.51055637 239.36386336 239.87441973
b3 3×3×3 0.49000972 261.54828258 262.03829230
stress 0.8890 0.8486 2.4837 -0.0204 0.0026 -0.0587
O1 0.00825 -0.05469 0.10285
O2 -0.02934 0.00171 0.05104
O3 0.09232 0.07334 0.04204
O4 -0.00966 -0.00701 -0.00638
O5 -0.06296 0.09859 0.16807
O6 -0.09455 0.05775 -0.20908
O7 -0.05789 0.09825 -0.17061
O8 -0.12047 0.04174 0.29935
O9 0.09627 0.07809 -0.03936
O10 -0.00666 -0.00902 0.00871
O11 0.00416 -0.04370 -0.09396
O12 -0.04089 0.02458 -0.09307
O13 -0.00461 0.03365 -0.04460
O14 0.02488 -0.02704 -0.03293
O15 0.00910 -0.00383 -0.03014
O16 -0.00840 0.00337 0.03422
O17 -0.02481 0.02635 0.03008
O18 0.00543 -0.02838 0.03782
O19 0.02687 -0.00684 0.04790
O20 -0.01173 0.05610 0.10321
O21 0.01102 0.00819 -0.00733
O22 -0.08946 -0.07113 0.03811
O23 0.09828 -0.05618 -0.21442
O24 0.05958 -0.09802 0.15714
O25 0.09298 -0.06175 0.20152
O26 0.05894 -0.09569 -0.16463
O27 0.01016 0.00664 0.00368
O28 -0.08815 -0.06969 -0.03375
O29 0.02674 -0.00121 -0.04748
O30 -0.01015 0.05367 -0.10335
O31 -0.03638 0.04163 -0.05865
O32 0.00051 -0.02971 -0.02276
O33 0.00811 -0.00677 0.02750
O34 -0.00640 0.00682 -0.03336
O35 -0.00199 0.03213 0.02794
O36 0.03370 -0.04031 0.05557
Si1 0.00279 -0.01447 0.08658
Si2 0.13102 -0.03952 -0.04173
Si3 -0.00593 0.00162 -0.08993
Ti1 0.00576 -0.00100 -0.27822
Ti2 0.00608 -0.01151 0.27259
Ge1 0.11564 -0.05303 -0.00220
Ge2 -0.11689 0.04804 0.00117
Ge3 -0.10905 0.05475 0.01277
Zr1 0.00355 -0.00875 0.00710
Zr2 0.00427 -0.00434 0.00387
Ba1 -0.00303 0.01370 -0.04759
Ba2 -0.00566 0.00737 0.01741
Ba3 -0.00247 0.00822 0.04775
Ba4 -0.00469 0.00989 -0.02578
Ba5 0.01224 -0.00325 -0.01899
Ba6 -0.01340 0.00240 0.02304
Ba7 0.00563 -0.01165 0.02088
Ba8 0.00545 -0.01138 -0.05025
Ba9 0.00645 -0.00998 -0.02248
Ba10 0.00675 -0.01802 0.04632
Ba11 0.01206 -0.00209 0.02581
Ba12 -0.01358 0.00156 -0.01899
Pb1 -0.00415 0.00597 0.00043
Pb2 -0.00166 0.00385 -0.00043

strain zz -1%
b1 3×3×3 0.93498397 217.09112727 218.02611124
b2 3×3×3 0.50987592 239.36386336 239.87373928
b3 3×3×3 0.48976503 261.54828258 262.03804761
stress -0.9552 -0.9148 -2.6411 0.0234 -0.0005 0.0749
O1 -0.00981 0.05887 -0.10628
O2 0.03159 -0.00188 -0.05518
O3 -0.09385 -0.07360 -0.03634
O4 0.00778 0.00438 0.00716
O5 0.06645 -0.10423 -0.16989
O6 0.10424 -0.06239 0.22364
O7 0.06079 -0.10283 0.17283
O8 0.13107 -0.04435 -0.31649
O9 -0.09546 -0.07952 0.03312
O10 0.00782 0.00964 -0.00997
O11 -0.00309 0.04268 0.09409
O12 0.04256 -0.02559 0.09700
O13 0.00455 -0.03785 0.04676
O14 -0.02498 0.02645 0.02942
O15 -0.00932 0.00621 0.03439
O16 0.00819 -0.00638 -0.03926
O17 0.02545 -0.02567 -0.02589
O18 -0.00537 0.03189 -0.03951
O19 -0.03081 0.00914 -0.05381
O20 0.01393 -0.06136 -0.10716
O21 -0.00808 -0.00611 0.00841
O22 0.08829 0.07237 -0.03182
O23 -0.10956 0.06253 0.23022
O24 -0.06149 0.10064 -0.15647
O25 -0.10229 0.06699 -0.21559
O26 -0.06289 0.10148 0.16747
O27 -0.00856 -0.00423 -0.00384
O28 0.08906 0.06922 0.02762
O29 -0.02903 0.00140 0.05256
O30 0.01188 -0.05826 0.10703
O31 0.03651 -0.04039 0.05606
O32 0.00227 0.02766 0.01881
O33 -0.00684 0.00792 -0.03362
O34 0.00501 -0.00843 0.03994
O35 -0.00008 -0.03039 -0.02504
O36 -0.03262 0.03878 -0.05360
Si1 -0.00033 0.01483 -0.08683
Si2 -0.14681 0.04641 0.05308
Si3 0.00266 -0.00056 0.09084
Ti1 -0.00862 0.00473 0.27945
Ti2 -0.00320 0.01096 -0.27665
Ge1 -0.12768 0.06288 -0.00281
Ge2 0.12835 -0.05811 -0.00739
Ge3 0.12069 -0.06402 -0.00927
Zr1 -0.00781 0.01547 -0.00213
Zr2 0.00068 -0.00031 -0.00949
Ba1 0.00116 -0.01331 0.05401
Ba2 0.00487 -0.00705 -0.01975
Ba3 0.00211 -0.00936 -0.05323
Ba4 0.00197 -0.00839 0.02823
Ba5 -0.01187 0.00402 0.02283
Ba6 0.01307 -0.00380 -0.02619
Ba7 -0.00268 0.01010 -0.02311
Ba8 -0.00504 0.01228 0.05552
Ba9 -0.00621 0.00978 0.02552
Ba10 -0.00437 0.01782 -0.05241
Ba11 -0.01212 0.00198 -0.02983
Ba12 0.01392 -0.00131 0.02232
Pb1 0.00348 -0.00634 -0.00039
Pb2 0.00049 -0.00353 0.00096

strain yz +2%
b1 3×3×3 0.93462155 217.09112727 218.02574882
b2 3×3×3 0.50953571 239.36386336 239.87339907
b3 3×3×3 0.49064451 261.54828258 262.03892709
stress -0.0540 -0.0460 -0.1101 1.8305 -0.1332 0.0326
O1 -0.05868 0.31319 -0.15512
O2 -0.03044 -0.03591 -0.01660
O3 0.16601 0.19171 0.18264
O4 -0.06036 -0.07728 0.00314
O5 -0.08117 0.23777 0.14625
O6 0.07383 -0.04210 0.12439
O7 0.08757 -0.26289 0.15618
O8 -0.05415 0.05506 0.08937
O9 -0.18154 -0.19459 0.19057
O10 0.05915 0.09269 0.01286
O11 0.02759 -0.31103 -0.15257
O12 0.05799 -0.01342 0.03872
O13 -0.00258 -0.07933 0.05564
O14 0.08238 -0.14621 -0.11582
O15 0.02433 0.01507 -0.00467
O16 -0.02438 -0.01417 0.00234
O17 -0.08171 0.14587 0.11646
O18 0.01099 0.07481 -0.05002
O19 -0.03103 -0.03127 0.01012
O20 -0.05185 0.29012 0.14789
O21 -0.06781 -0.08666 -0.00121
O22 0.17049 0.19062 -0.17771
O23 0.07010 -0.03708 -0.11786
O24 -0.08866 0.26104 -0.14850
O25 -0.07598 0.04848 -0.12999
O26 0.07239 -0.23519 -0.13264
O27 0.06054 0.07899 -0.00440
O28 -0.16364 -0.18777 -0.17530
O29 0.02596 0.03124 0.01900
O30 0.06195 -0.29734 0.15173
O31 0.08478 -0.15544 0.15759
O32 -0.01180 -0.07602 -0.02807
O33 -0.03169 -0.02267 -0.00149
O34 0.03321 0.02224 0.00520
O35 0.00589 0.06459 0.03693
O36 -0.08355 0.15189 -0.15131
Si1 -0.48103 0.05740 -0.04673
Si2 -0.15887 0.27472 -0.11267
Si3 0.48413 -0.05322 0.02212
Ti1 0.24673 -0.38593 -0.01106
Ti2 -0.23601 0.38341 -0.03201
Ge1 0.14036 -0.26293 -0.11517
Ge2 0.15460 -0.25582 0.12030
Ge3 -0.13385 0.24831 0.11955
Zr1 0.02437 0.09596 -0.03137
Zr2 -0.03320 -0.06089 0.00203
Ba1 0.03795 -0.06056 0.02506
Ba2 -0.01056 0.02397 0.01483
Ba3 -0.02977 0.06212 0.02066
Ba4 0.01699 -0.02833 0.02586
Ba5 0.01370 0.03794 -0.00719
Ba6 -0.01774 -0.03685 0.00654
Ba7 -0.01603 0.02921 -0.02507
Ba8 0.02919 -0.06850 -0.02466
Ba9 0.01599 -0.01754 -0.01986
Ba10 -0.03738 0.05479 -0.02982
Ba11 -0.00995 -0.02703 -0.00389
Ba12 0.01498 0.02775 0.00090
Pb1 -0.00596 0.00111 0.01387
Pb2 -0.00274 0.00189 0.00409

strain yz -2%
b1 3×3×3 0.93407984 217.09112727 218.02520711
b2 3×3×3 0.51084810 239.36386336 239.87471146
b3 3×3×3 0.48913357 261.54828258 262.03741616
stress -0.0241 -0.0843 -0.0226 -1.8285 0.1332 0.0025
O1 0.04750 -0.28941 0.14465
O2 0.03037 0.04381 0.02445
O3 -0.17420 -0.20160 -0.18744
O4 0.05926 0.07512 -0.00471
O5 0.09424 -0.25423 -0.16522
O6 -0.06925 0.03979 -0.12082
O7 -0.07536 0.24561 -0.13698
O8 0.05549 -0.05759 -0.08693
O9 0.17562 0.18409 -0.18764
O10 -0.05734 -0.09188 -0.01124
O11 -0.03455 0.33151 0.15853
O12 -0.05512 0.02010 -0.04232
O13 0.00504 0.06921 -0.04761
O14 -0.09010 0.15590 0.12258
O15 -0.02417 -0.01441 0.00260
O16 0.02354 0.01312 -0.00033
O17 0.08981 -0.15592 -0.12233
O18 -0.01307 -0.06542 0.04242
O19 0.02826 0.02605 -0.00655
O20 0.06382 -0.31481 -0.15926
O21 0.06996 0.08862 0.00093
O22 -0.16536 -0.18162 0.17417
O23 -0.07566 0.04186 0.12168
O24 0.07672 -0.24686 0.13141
O25 0.07061 -0.04514 0.12528
O26 -0.08615 0.25201 0.15289
O27 -0.05988 -0.07685 0.00591
O28 0.17072 0.19646 0.17869
O29 -0.02555 -0.03829 -0.02598
O30 -0.05049 0.27396 -0.14172
O31 -0.07891 0.14731 -0.14830
O32 0.01032 0.08167 0.03143
O33 0.03304 0.02149 0.00138
O34 -0.03450 -0.02142 -0.00528
O35 -0.00409 -0.07026 -0.04063
O36 0.07898 -0.14427 0.14157
Si1 0.48539 -0.05662 0.02293
Si2 0.15037 -0.29615 0.09284
Si3 -0.48842 0.05545 0.00241
Ti1 -0.24991 0.38948 0.03898
Ti2 0.23870 -0.38416 0.00217
Ge1 -0.14651 0.24393 0.13267
Ge2 -0.14966 0.27394 -0.10134
Ge3 0.13997 -0.22980 -0.13610
Zr1 -0.02949 -0.08915 0.03187
Zr2 0.03745 0.05634 -0.00583
Ba1 -0.03735 0.06140 -0.02695
Ba2 0.01208 -0.02698 -0.01580
Ba3 0.03210 -0.06322 -0.01761
Ba4 -0.01794 0.02622 -0.02608
Ba5 -0.01318 -0.03369 0.00315
Ba6 0.01805 0.03198 -0.00121
Ba7 0.01726 -0.02679 0.02524
Ba8 -0.03112 0.06973 0.02139
Ba9 -0.01767 0.02022 0.02046
Ba10 0.03720 -0.05530 0.03240
Ba11 0.00979 0.02990 0.00816
Ba12 -0.01436 -0.03028 -0.00515
Pb1 0.00572 -0.00198 -0.01428
Pb2 0.00203 -0.00217 -0.00359

strain xz +2%
b1 3×3×3 0.93449808 217.09112727 218.02562536
b2 3×3×3 0.51049002 239.36386336 239.87435338
b3 3×3×3 0.48895462 261.54828258 262.03723720
stress -0.0446 -0.0251 -0.0635 -0.1315 1.9515 -0.0016
O1 0.05266 -0.04957 0.04049
O2 0.09078 -0.05110 -0.06652
O3 0.22787 0.14876 0.23337
O4 0.01412 -0.02070 0.01502
O5 0.16599 -0.08149 -0.10549
O6 -0.19677 0.06159 -0.19327
O7 -0.16386 0.06462 -0.08748
O8 0.26906 -0.05868 -0.29544
O9 -0.26444 -0.16390 0.25659
O10 0.00934 0.02207 0.05271
O11 -0.04963 0.03684 0.03811
O12 -0.12537 0.07255 -0.10446
O13 -0.00122 0.03959 -0.03802
O14 -0.14046 0.06269 0.09844
O15 0.00951 0.01349 0.02546
O16 -0.00840 -0.00860 -0.02575
O17 0.13526 -0.05980 -0.09630
O18 -0.01426 -0.03027 0.03786
O19 0.07947 -0.04720 0.05443
O20 0.06147 -0.06044 -0.04734
O21 0.00359 -0.02543 -0.01340
O22 0.24990 0.15668 -0.23802
O23 -0.21599 0.07167 0.22385
O24 0.16807 -0.06685 0.08196
O25 0.19308 -0.06154 0.18592
O26 -0.16309 0.06945 0.09282
O27 -0.00498 0.02206 -0.01359
O28 -0.22225 -0.14511 -0.22522
O29 -0.08373 0.04659 0.06266
O30 -0.05745 0.05263 -0.04394
O31 -0.11771 0.05966 -0.11858
O32 0.00597 0.03141 0.01624
O33 -0.00114 -0.01460 0.03037
O34 -0.00326 0.01093 -0.02710
O35 -0.00415 -0.03449 -0.01875
O36 0.11589 -0.05612 0.11574
Si1 -0.17194 -0.44634 0.00461
Si2 -0.04616 -0.11945 0.25400
Si3 0.17637 0.44447 -0.01438
Ti1 -0.18831 0.21301 0.02974
Ti2 0.18512 -0.19503 0.00522
Ge1 -0.00596 0.12295 0.21577
Ge2 0.03036 0.11490 -0.21600
Ge3 0.00271 -0.12067 -0.20115
Zr1 -0.03752 -0.09399 0.02219
Zr2 0.04249 0.07801 -0.00660
Ba1 -0.01116 0.03322 -0.00777
Ba2 -0.00790 0.00318 -0.01331
Ba3 -0.00299 -0.02477 -0.00776
Ba4 0.01186 -0.00001 -0.02227
Ba5 0.00910 -0.01041 0.01176
Ba6 0.00241 0.00533 -0.00891
Ba7 -0.01508 -0.00145 0.01623
Ba8 -0.00271 0.02504 0.01373
Ba9 0.00428 0.00338 0.01586
Ba10 0.00892 -0.03603 0.01519
Ba11 -0.01254 0.01166 0.00862
Ba12 0.01771 -0.00669 -0.01123
Pb1 0.00073 -0.00500 -0.00405
Pb2 -0.00364 -0.00270 -0.00284

strain xz -2%
b1 3×3×3 0.93423484 217.09112727 218.02536211
b2 3×3×3 0.50993893 239.36386336 239.87380229
b3 3×3×3 0.49080933 261.54828258 262.03909192
stress -0.0528 -0.0482 -0.0699 0.1341 -1.9492 0.0166
O1 -0.05282 0.05380 -0.04019
O2 -0.08278 0.04609 0.05460
O3 -0.24490 -0.15683 -0.24358
O4 -0.01982 0.01706 -0.01464
O5 -0.16261 0.07279 0.09780
O6 0.20808 -0.07028 0.21677
O7 0.16716 -0.07209 0.09355
O8 -0.25531 0.05244 0.27005
O9 0.24744 0.15476 -0.24851
O10 -0.01380 -0.02314 -0.05331
O11 0.05181 -0.03797 -0.04148
O12 0.13579 -0.07881 0.11542
O13 0.00048 -0.04220 0.03587
O14 0.13360 -0.05661 -0.09269
O15 -0.01180 -0.01207 -0.02960
O16 0.01006 0.00663 0.02985
O17 -0.12804 0.05386 0.09135
O18 0.01412 0.03183 -0.03448
O19 -0.08928 0.05434 -0.06814
O20 -0.06054 0.05488 0.04687
O21 0.00371 0.02937 0.01474
O22 -0.23406 -0.14820 0.22981
O23 0.20319 -0.06105 -0.19821
O24 -0.16976 0.07241 -0.08759
O25 -0.20441 0.07122 -0.20920
O26 0.16002 -0.06106 -0.08415
O27 0.01071 -0.01834 0.01289
O28 0.23845 0.15195 0.23364
O29 0.07573 -0.04192 -0.05081
O30 0.05819 -0.05761 0.04393
O31 0.12399 -0.06307 0.12438
O32 -0.00312 -0.03426 -0.02343
O33 0.00025 0.01458 -0.02874
O34 0.00394 -0.01118 0.02552
O35 0.00159 0.03719 0.02517
O36 -0.12154 0.05941 -0.12171
Si1 0.17478 0.44547 -0.00900
Si2 0.01830 0.13505 -0.24626
Si3 -0.17789 -0.44147 0.01980
Ti1 0.18591 -0.20909 -0.02129
Ti2 -0.18171 0.19413 -0.01554
Ge1 -0.01629 -0.10584 -0.21677
Ge2 -0.00928 -0.13224 0.21222
Ge3 0.01893 0.10474 0.20177
Zr1 0.03398 0.09952 -0.01827
Zr2 -0.03825 -0.08264 0.00284
Ba1 0.01222 -0.03078 0.00800
Ba2 0.01127 -0.00431 0.01592
Ba3 0.00627 0.02563 0.01040
Ba4 -0.01018 -0.00053 0.01947
Ba5 -0.01004 0.01004 -0.00885
Ba6 -0.00183 -0.00594 0.00627
Ba7 0.01308 0.00150 -0.01349
Ba8 -0.00045 -0.02584 -0.01605
Ba9 -0.00844 -0.00219 -0.01770
Ba10 -0.00965 0.03386 -0.01465
Ba11 0.01086 -0.01244 -0.01076
Ba12 -0.01594 0.00757 0.01308
Pb1 -0.00164 0.00487 0.00378
Pb2 0.00221 0.00300 0.00334

strain xy +2%
b1 3×3×3 0.93457202 217.09112727 218.02569930
b2 3×3×3 0.51010587 239.36386336 239.87396923
b3 3×3×3 0.49005156 261.54828258 262.03833414
stress 0.0881 -0.3107 -0.1729 0.0156 -0.0089 1.9370
O1 -0.12691 0.24831 -0.05092
O2 0.04169 -0.04245 -0.06161
O3 0.22363 0.26538 0.14468
O4 0.04433 0.06961 -0.02312
O5 0.11478 -0.14601 -0.09281
O6 0.04769 -0.03969 0.05622
O7 0.12270 -0.15036 0.08603
O8 0.02294 -0.04349 -0.04065
O9 0.22411 0.25155 -0.15186
O10 0.10180 0.12337 0.02710
O11 -0.14231 0.25384 0.02906
O12 0.06094 -0.10237 0.08816
O13 0.02377 -0.03246 0.02712
O14 -0.12285 0.12943 0.04206
O15 -0.01530 -0.02450 0.05033
O16 0.01129 0.01014 -0.05068
O17 0.11917 -0.12366 -0.04000
O18 -0.01973 0.02538 -0.01823
O19 -0.04408 0.05262 -0.06605
O20 0.12861 -0.24963 -0.05689
O21 -0.03951 -0.07596 -0.02987
O22 -0.23491 -0.25220 0.14553
O23 -0.04509 0.03793 0.05585
O24 -0.11903 0.15298 -0.08737
O25 -0.05083 0.04535 -0.05526
O26 -0.11411 0.15284 0.08697
O27 -0.03614 -0.07159 0.02395
O28 -0.23235 -0.27490 -0.13980
O29 -0.03166 0.03619 0.05674
O30 0.13199 -0.25081 0.05521
O31 0.09901 -0.09896 0.04554
O32 -0.02411 0.03599 0.01498
O33 -0.00900 -0.01319 -0.05695
O34 0.01928 0.02008 0.05167
O35 0.02892 -0.03583 -0.02149
O36 -0.09631 0.09783 -0.04193
Si1 0.02104 -0.02017 -0.40645
Si2 -0.25814 -0.24519 -0.15258
Si3 -0.02600 0.02088 0.40095
Ti1 -0.01512 -0.00167 0.30426
Ti2 0.00137 -0.00028 -0.28830
Ge1 -0.26612 -0.24705 0.14001
Ge2 0.27263 0.25730 0.15008
Ge3 0.26049 0.26120 -0.13809
Zr1 -0.01985 0.00781 -0.06982
Zr2 -0.03263 -0.00924 0.05638
Ba1 0.04014 0.00124 0.02627
Ba2 -0.00371 -0.01523 0.01607
Ba3 0.04407 0.00406 -0.01903
Ba4 -0.01181 -0.00746 -0.01271
Ba5 -0.00584 -0.04702 -0.00378
Ba6 0.00496 0.05093 0.00063
Ba7 0.00390 0.00335 0.01208
Ba8 -0.03498 -0.00688 0.01942
Ba9 0.00703 0.01493 -0.00932
Ba10 -0.04568 0.00070 -0.02818
Ba11 -0.00477 -0.05061 0.00799
Ba12 -0.00035 0.05021 -0.00414
Pb1 0.00871 0.00500 -0.00351
Pb2 -0.00178 -0.00760 0.00011

strain xy -2%
b1 3×3×3 0.93415387 217.09112727 218.02528114
b2 3×3×3 0.51027060 239.36386336 239.87413396
b3 3×3×3 0.48972757 261.54828258 262.03801015
stress -0.2312 0.2014 0.0940 -0.0145 0.0093 -1.9629
O1 0.12235 -0.23159 0.04210
O2 -0.03910 0.04000 0.05752
O3 -0.24567 -0.27716 -0.15893
O4 -0.05443 -0.07332 0.02550
O5 -0.11242 0.13897 0.08627
O6 -0.04542 0.03716 -0.05243
O7 -0.12110 0.14339 -0.07963
O8 -0.02410 0.04143 0.04187
O9 -0.24319 -0.26473 0.16508
O10 -0.11293 -0.12423 -0.03072
O11 0.14089 -0.24027 -0.02418
O12 -0.05921 0.09855 -0.08249
O13 -0.02544 0.03010 -0.02474
O14 0.11477 -0.11915 -0.03661
O15 0.01417 0.02363 -0.05742
O16 -0.00971 -0.00945 0.05750
O17 -0.11092 0.11376 0.03536
O18 0.02141 -0.02349 0.01651
O19 0.03937 -0.04786 0.05901
O20 -0.12304 0.23205 0.04691
O21 0.05075 0.07960 0.03426
O22 0.25482 0.26509 -0.15825
O23 0.04173 -0.03384 -0.05148
O24 0.11758 -0.14744 0.08213
O25 0.04796 -0.04198 0.05047
O26 0.11110 -0.14524 -0.07915
O27 0.04659 0.07665 -0.02697
O28 0.25573 0.28690 0.15328
O29 0.02982 -0.03391 -0.05231
O30 -0.12632 0.23276 -0.04573
O31 -0.09550 0.09412 -0.04280
O32 0.02671 -0.03757 -0.01560
O33 0.00799 0.01119 0.06245
O34 -0.01971 -0.01912 -0.05644
O35 -0.03111 0.03737 0.02172
O36 0.09379 -0.09255 0.03864
Si1 -0.01637 0.01749 0.41580
Si2 0.28883 0.25262 0.14457
Si3 0.01957 -0.01814 -0.40975
Ti1 0.01425 0.00330 -0.30088
Ti2 0.00251 0.00046 0.28208
Ge1 0.29693 0.25666 -0.13135
Ge2 -0.30494 -0.26760 -0.14216
Ge3 -0.29233 -0.27065 0.13007
Zr1 0.01694 -0.00329 0.06977
Zr2 0.03915 0.00558 -0.05800
Ba1 -0.03707 -0.00210 -0.02440
Ba2 0.00084 0.01434 -0.01709
Ba3 -0.04030 -0.00644 0.01837
Ba4 0.00642 0.00783 0.01346
Ba5 0.00748 0.04543 0.00236
Ba6 -0.00668 -0.04946 0.00148
Ba7 0.00103 -0.00397 -0.01264
Ba8 0.03130 0.00921 -0.01907
Ba9 -0.00481 -0.01441 0.01009
Ba10 0.04331 0.00075 0.02682
Ba11 0.00573 0.04850 -0.00680
Ba12 -0.00066 -0.04749 0.00290
Pb1 -0.01036 -0.00648 0.00353
Pb2 0.00100 0.00801 0.00018
```

A change of one cycle is a polarisation of one electron's charge times that vector over the volume. For the strain zz the phases change by -0.00127, 0.00068, 0.00024 over 2%. Multiplying by the unstrained vectors, dividing by 861.43 Å³ and by the strain, and taking 1 e/Å² as 16.022 C/m² gives -0.009, 0.007, 0.002 C/m² along x, y and z. Here and below a 3×6 matrix has the polarisation along x, y and z as rows and the strains xx, yy, zz, yz, xz and xy as columns. With the atoms held, and averaged over the symmetry, the piezoelectric tensor e in C/m² is:

```
 0.009  -0.001  -0.009   0.002   0.001   0.002
 0.005  -0.009   0.007  -0.003  -0.002   0.000
 0.003  -0.006   0.002   0.006  -0.008   0.001
```

Real atoms don't stay put. The strain's forces on them, Λ, shift them by Φ⁻¹Λ, where Φ is the force constants, and the Born charges turn those shifts into a polarisation. The shifts, in Å for a strain of 1, are the following for one atom of each site, along x, y and z:

| Site | xx | yy | zz | yz | xz | xy |
| --- | --- | --- | --- | --- | --- | --- |
| O1 | 0.86 0.04 0.69 | -0.66 -2.04 1.31 | -0.79 -0.21 2.30 | 1.85 -0.42 -1.08 | 0.88 0.61 -0.25 | -1.51 0.78 1.25 |
| O2 | -0.95 -0.33 -0.82 | 1.61 1.10 -1.07 | 0.66 0.76 -0.72 | 0.21 -2.47 1.40 | 0.65 0.35 0.00 | -1.01 0.48 -0.61 |
| O3 | 1.61 -0.55 -0.59 | -0.31 1.82 -0.16 | 0.38 0.68 -0.09 | 0.19 1.04 1.16 | 0.58 -0.09 1.03 | -0.02 0.66 -0.13 |
| O4 | -0.75 0.40 -0.10 | 1.33 -2.76 -1.20 | 0.45 -1.30 -0.91 | -0.23 0.08 0.88 | -0.37 0.49 -0.95 | -0.66 0.29 -0.23 |
| O5 | 0.03 0.11 1.26 | -0.73 0.58 1.44 | 0.29 0.31 2.49 | 0.26 1.36 -0.98 | 1.07 0.47 0.06 | 0.55 -0.35 1.09 |
| O6 | -0.77 -0.79 -1.03 | 0.21 0.84 -0.42 | 0.10 -0.05 -1.74 | 0.02 0.10 0.99 | -1.28 -0.05 -0.27 | -0.24 -1.03 -0.52 |
| O7 | -0.37 0.32 -0.24 | 0.10 0.88 -0.54 | 0.73 -0.13 -2.23 | -0.67 -1.37 -1.05 | -1.07 -0.52 0.03 | 0.87 0.07 -0.56 |
| O8 | -1.05 -0.76 0.12 | 0.44 0.58 -0.25 | 0.05 -0.13 1.99 | -0.10 0.73 0.83 | 1.37 -0.23 -0.65 | -0.28 -1.14 -0.19 |
| O9 | 1.13 -0.46 -0.49 | -0.56 1.75 0.36 | 0.60 0.74 -0.06 | -0.12 -0.92 1.91 | -0.34 -0.10 1.46 | -0.38 0.64 -0.42 |
| O10 | -0.48 0.66 -0.11 | 1.25 -2.56 -0.24 | 0.37 -1.04 1.20 | 0.22 -0.18 0.99 | 0.41 -0.39 -1.05 | -0.73 0.60 -0.57 |
| O11 | 1.81 -0.27 0.09 | -0.44 -2.95 -0.58 | -0.85 0.32 -1.91 | -1.85 0.49 -0.85 | -0.47 -0.60 -0.42 | -0.80 0.20 -0.93 |
| O12 | -1.10 -1.70 -0.35 | 1.08 -0.72 -0.26 | 0.33 1.28 0.81 | -0.02 2.14 1.28 | -0.65 -0.57 -0.44 | -1.01 -0.92 -0.30 |
| O13 | -0.01 1.32 1.09 | -0.86 -0.24 0.09 | -0.35 -0.15 -0.41 | -0.09 -2.79 -1.71 | 0.33 0.39 -0.37 | 0.35 1.10 0.77 |
| O14 | -1.55 0.16 -1.19 | 0.66 0.19 0.30 | -0.28 -0.38 0.50 | 3.06 -0.86 2.04 | 0.49 0.08 0.32 | -0.82 1.07 -1.14 |
| O15 | 0.63 -1.05 0.04 | -0.66 0.49 0.04 | 0.12 -0.87 -1.44 | -0.96 1.08 -0.71 | -0.40 -0.02 0.26 | 0.49 -0.59 0.71 |
| O16 | -0.36 0.81 -0.06 | 0.87 -0.63 0.30 | 0.10 0.50 1.64 | 0.78 -1.01 0.47 | 0.34 0.19 -0.27 | -0.39 0.50 -0.50 |
| O17 | 1.40 -0.36 1.15 | -1.12 -0.22 -0.22 | 0.02 0.35 -0.64 | -3.23 0.88 -2.16 | -0.84 -0.10 -0.39 | 0.79 -1.18 1.28 |
| O18 | 0.54 -1.10 -1.25 | 0.81 0.53 0.06 | 0.42 0.32 0.36 | 0.07 2.70 1.75 | -0.45 -0.22 0.39 | -0.22 -1.03 -0.73 |
| O19 | 0.81 1.91 0.64 | -1.10 0.52 -0.17 | -0.72 -1.01 -0.87 | 0.16 -2.64 -1.47 | 0.72 0.47 0.05 | 1.08 0.89 0.40 |
| O20 | -1.96 0.35 0.21 | 0.22 2.50 1.10 | 0.60 -0.05 2.40 | 1.97 -0.47 1.01 | 0.78 0.60 0.37 | 0.76 -0.38 0.81 |
| O21 | 1.03 -0.77 0.46 | -1.20 2.71 0.09 | -0.59 1.34 -0.97 | -0.37 0.18 -0.92 | -0.36 0.43 1.15 | 0.93 -0.59 0.51 |
| O22 | -1.61 0.28 0.23 | 0.11 -1.67 -0.25 | -0.71 -0.57 0.14 | 0.37 0.97 -1.58 | 0.41 0.11 -1.14 | -0.02 -0.82 0.16 |
| O23 | 1.13 0.57 -0.05 | -0.36 -1.21 0.18 | -0.15 -0.14 -1.70 | -0.08 -0.11 -1.03 | -1.34 -0.05 0.32 | 0.30 0.97 0.01 |
| O24 | 0.36 -0.44 0.82 | 0.39 -0.89 1.11 | -0.14 -0.23 2.56 | 0.31 1.48 0.84 | 0.99 0.32 0.14 | -0.66 0.24 0.52 |
| O25 | 0.87 0.81 0.85 | -0.08 -1.13 0.39 | -0.06 -0.30 1.61 | -0.03 0.09 -0.95 | 1.32 0.14 0.36 | 0.14 1.05 0.59 |
| O26 | -0.09 -0.22 -1.52 | 1.04 -0.65 -1.61 | 0.09 -0.76 -2.89 | -0.44 -1.29 0.77 | -1.08 -0.43 0.16 | -0.58 0.51 -0.90 |
| O27 | 0.98 -0.29 -0.01 | -1.26 2.86 1.23 | -0.55 1.44 0.79 | 0.16 0.02 -0.93 | 0.42 -0.50 1.00 | 0.75 -0.37 0.19 |
| O28 | -1.99 0.33 0.68 | -0.12 -1.75 0.15 | -0.48 -0.61 0.06 | -0.05 -0.94 -1.39 | -0.48 0.07 -1.19 | -0.23 -0.87 0.30 |
| O29 | 1.02 0.83 0.55 | -1.40 -1.08 1.17 | -0.74 -0.58 0.67 | -0.18 2.02 -1.15 | -0.58 -0.41 0.07 | 1.08 -0.37 0.54 |
| O30 | -1.22 0.08 -0.83 | 0.57 1.98 -1.45 | 0.67 0.25 -2.52 | -1.53 0.33 0.88 | -0.79 -0.61 0.34 | 1.31 -0.80 -1.17 |
| O31 | -1.23 0.99 1.32 | -0.80 0.22 0.55 | -0.11 -0.05 0.19 | 3.04 -1.05 -2.35 | 0.91 0.27 -0.48 | -0.75 0.11 0.51 |
| O32 | -0.70 0.78 -0.75 | 1.32 1.27 -0.58 | 0.60 0.09 0.13 | 0.13 -2.76 1.94 | 0.22 0.33 0.19 | -0.64 0.61 -0.72 |
| O33 | 0.52 -0.90 -0.23 | -0.97 0.51 0.72 | -0.10 -0.49 1.43 | 0.69 -0.78 -0.58 | 0.48 -0.17 0.30 | 0.11 -0.35 -0.47 |
| O34 | -0.35 0.64 0.22 | 1.14 -0.80 -0.97 | 0.35 0.23 -1.59 | -0.70 0.94 0.73 | -0.54 -0.01 -0.29 | -0.19 0.48 0.29 |
| O35 | 0.98 -0.63 0.77 | -1.39 -0.93 0.20 | -0.45 0.15 -0.10 | -0.17 2.80 -1.90 | -0.32 -0.24 -0.35 | 0.68 -0.65 0.71 |
| O36 | 1.13 -1.10 -1.41 | 0.39 -0.26 -0.59 | -0.06 0.06 -0.17 | -3.13 0.99 2.46 | -1.15 -0.27 0.68 | 0.75 -0.11 -0.55 |
| Si1 | -0.49 0.14 0.23 | -0.07 0.09 0.60 | -0.14 -0.10 0.94 | 1.07 0.40 -0.25 | 0.57 -0.13 -0.03 | -0.29 0.16 -0.35 |
| Si2 | -0.45 -0.94 0.16 | 0.30 -1.85 0.12 | 0.11 -0.42 0.75 | -0.46 0.99 0.22 | 0.30 -0.52 -0.40 | -0.91 -0.42 -0.50 |
| Si3 | 0.20 -0.33 -0.34 | -0.33 -0.02 -0.58 | 0.05 0.15 -1.00 | -1.00 -0.39 0.32 | -0.66 0.14 0.11 | 0.11 -0.29 0.36 |
| Ti1 | 0.05 -0.09 0.73 | -0.19 0.05 0.94 | 0.05 -0.03 1.01 | 0.86 -0.21 -0.18 | 0.07 0.54 0.19 | -0.19 0.11 0.94 |
| Ti2 | 0.06 -0.22 -0.57 | 0.45 -0.17 -0.72 | 0.37 -0.47 -1.11 | -0.99 0.35 -0.11 | -0.07 -0.51 0.08 | 0.11 0.03 -0.81 |
| Ge1 | -0.69 -1.26 -0.75 | 0.17 -1.96 -1.14 | 0.41 -1.25 -0.98 | 0.40 -1.09 -0.14 | -0.22 0.60 0.09 | -1.21 -0.24 0.10 |
| Ge2 | 0.66 1.52 -0.23 | -0.09 2.24 -0.64 | -0.44 1.10 -0.96 | 0.44 -1.25 0.11 | -0.24 0.67 -0.02 | 1.23 0.48 0.49 |
| Ge3 | 0.75 1.60 0.70 | -0.01 2.14 1.29 | -0.49 1.46 1.14 | -0.39 1.05 0.15 | 0.28 -0.65 -0.07 | 1.26 0.29 -0.12 |
| Zr1 | -0.14 0.21 0.35 | -0.02 0.15 0.42 | -0.12 0.18 0.22 | -0.33 -0.05 0.07 | -0.12 -0.16 -0.11 | 0.01 0.09 -0.13 |
| Zr2 | 0.28 0.07 -0.40 | 0.08 0.10 -0.53 | 0.00 0.09 -0.20 | 0.34 -0.13 0.08 | 0.14 0.22 -0.03 | 0.10 -0.02 0.08 |
| Ba1 | 0.06 0.60 0.00 | 0.13 1.80 0.45 | -0.17 0.11 -0.75 | 0.58 -0.56 0.67 | 0.25 0.53 0.28 | 0.08 0.23 0.52 |
| Ba2 | -0.79 0.32 -0.03 | 0.41 2.06 -0.51 | 0.04 0.78 0.09 | 0.25 0.01 0.35 | -0.17 0.31 -0.26 | -0.35 0.20 0.06 |
| Ba3 | -0.39 0.46 -0.27 | -0.26 1.42 -0.18 | 0.06 0.21 0.63 | -0.51 0.63 0.23 | -0.46 -0.38 0.13 | 0.31 -0.13 -0.55 |
| Ba4 | -1.10 -0.02 -0.18 | 0.08 1.76 -0.11 | -0.19 0.95 -0.13 | -0.33 -0.05 0.15 | 0.38 -0.24 -0.12 | -0.37 -0.05 -0.25 |
| Ba5 | -0.66 -0.13 0.27 | -0.22 -0.66 -0.15 | 0.26 -0.26 -0.75 | -0.30 0.56 -0.40 | 0.21 0.13 -0.16 | 0.22 -0.35 0.44 |
| Ba6 | 0.76 -0.09 -0.13 | 0.40 0.49 0.02 | 0.02 0.01 0.74 | 0.14 -0.40 0.36 | -0.09 -0.24 -0.03 | -0.23 0.53 -0.47 |
| Ba7 | 1.00 -0.08 0.26 | -0.14 -1.56 0.30 | -0.09 -0.87 0.25 | 0.33 -0.01 -0.26 | -0.31 0.27 0.04 | 0.44 -0.03 0.29 |
| Ba8 | -0.19 -0.22 0.21 | 0.04 -1.52 0.05 | 0.08 -0.34 -0.78 | 1.00 -0.73 -0.48 | 0.25 0.45 0.02 | -0.14 0.01 0.57 |
| Ba9 | 0.83 -0.21 -0.24 | -0.13 -1.52 0.19 | -0.02 -0.43 -0.25 | -0.20 0.03 -0.06 | 0.24 -0.18 0.09 | 0.36 -0.27 -0.14 |
| Ba10 | -0.19 -0.70 0.25 | -0.15 -1.78 -0.05 | 0.24 -0.27 0.75 | -0.41 0.37 -0.67 | -0.09 -0.59 0.03 | -0.25 -0.06 -0.50 |
| Ba11 | -0.43 -0.07 -0.24 | -0.58 -0.61 -0.12 | 0.00 -0.34 0.87 | 0.40 -0.35 -0.43 | -0.19 -0.17 0.01 | 0.15 -0.27 -0.34 |
| Ba12 | 0.57 -0.13 0.07 | 0.65 0.52 0.12 | 0.20 0.02 -0.78 | -0.46 0.40 0.58 | 0.11 0.21 0.03 | -0.21 0.32 0.34 |
| Pb1 | 0.04 -0.05 -0.02 | -0.02 0.06 0.04 | -0.03 -0.05 -0.02 | -0.01 0.00 0.05 | 0.00 0.05 -0.03 | 0.00 0.00 0.02 |
| Pb2 | -0.02 -0.06 -0.01 | -0.05 -0.01 -0.05 | 0.02 0.02 0.00 | 0.02 0.05 0.08 | -0.06 -0.06 -0.01 | -0.02 -0.01 -0.03 |

They add this to e, in C/m²:

```
-0.030   0.029   0.006   0.034   0.012   0.029
 0.041   0.151   0.058  -0.037   0.026   0.020
-0.020  -0.024  -0.030   0.054  -0.022  -0.004
```

So the whole tensor is:

```
-0.022   0.028  -0.004   0.036   0.012   0.031
 0.045   0.142   0.065  -0.039   0.024   0.020
-0.018  -0.030  -0.028   0.060  -0.029  -0.003
```

Its largest entry has a size of 0.14 ± 0.01 C/m². Worked out again, it changes by 0.001 with every frequency raised by 0.29%, as the tests moved the first frozen mode, with its noise added in quadrature. With the field's response in HSE06 instead it is 0.14 C/m², which the error bar leaves out.

The same shifts lower the elastic constants by ΛᵀΦ⁻¹Λ/V, from a mean of 267.4 GPa for C₁₁, C₂₂ and C₃₃ with the atoms held to 182.1. At zero field, in GPa, they are:

```
208.0   51.9   57.0    0.5    1.7   -6.0
 51.9  175.1   38.3   -0.3    0.6   -3.5
 57.0   38.3  163.2   -3.1    3.1   -0.5
  0.5   -0.3   -3.1   41.1    0.8    2.9
  1.7    0.6    3.1    0.8   59.2    0.0
 -6.0   -3.5   -0.5    2.9    0.0   50.2
```

The response to a stress is d = e C⁻¹, in pC/N:

```
-0.14   0.21  -0.01   0.83   0.20   0.57
-0.02   0.78   0.20  -0.98   0.41   0.50
-0.03  -0.14  -0.09   1.48  -0.51  -0.16
```

Over all directions, the largest longitudinal coefficient, the charge on two faces for a force across them, is 1.3 ± 0.1 pC/N, along (-0.10, 0.77, -0.63). Worked out again, it changes by 0.02 with every frequency raised by 0.29%, as the tests moved the first frozen mode, with its noise added in quadrature. With the field's response in HSE06 instead it is 1.3 pC/N, which the error bar leaves out. The strained cells' mesh, cutoff and step weren't tested, and aren't in these error bars. In Kelvin's form, which doubles the shear constants, the lowest eigenvalue of the elastic constants is 79.9 GPa.

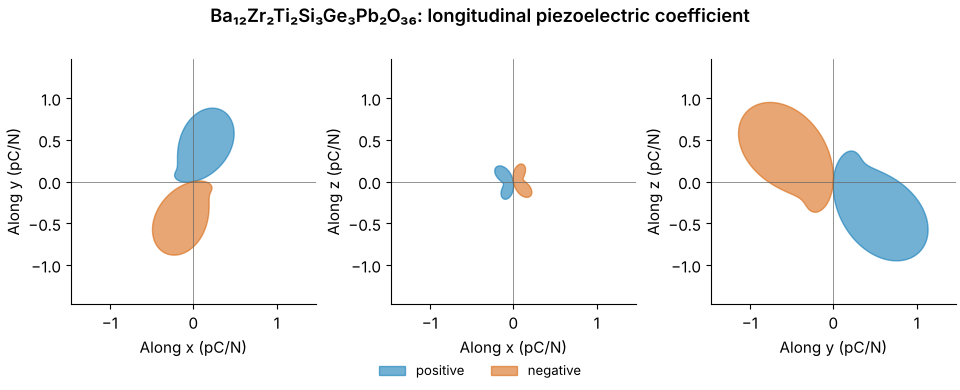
The longitudinal piezoelectric coefficient of polymorph F1 of Ba12Zr2Ti2Si3Ge3Pb2O36 in the three Cartesian planes. The distance from the centre is its size along that direction, and the colour its sign. A plane that looks empty has almost none.

## Polarisation

The point group 1 is polar. A polarisation has a meaning only against a non-polar reference, and the nearest centrosymmetric arrangement that was found in this cell needs an atom to move by 2.54 Å, so none is given.

## Second harmonics

Third-order perturbation theory in r²SCAN gives the electrons' static second-order susceptibility, half of which is the second-harmonic tensor. In pm/V, with the harmonic's polarisation as rows and the pump's pairs xx, yy, zz, yz, xz and xy as columns, it returned the susceptibility:

```
 0.0613   0.0194   0.6230  -0.4205   0.1477  -0.1488
-0.1488   0.1066  -0.6260   0.6212  -0.4205   0.0194
 0.1477   0.6212   0.7530  -0.6260   0.6230  -0.4205
```

Halved and averaged over the symmetry, that is:

```
 0.031   0.010   0.312  -0.210   0.074  -0.074
-0.074   0.053  -0.313   0.311  -0.210   0.010
 0.074   0.311   0.376  -0.313   0.312  -0.210
```

The largest static second-harmonic coefficient is d₃₃ = 0.3765 ± 0.0006 pm/V, and the root mean square for a powder is 0.455. That error bar is the program's own estimate, and leaves out the cutoff and the relaxation's tolerance, which can matter more. These are the limits at long wavelength. The indices' dispersion, which decides whether the phases can be matched, isn't included.

The error bars are numerical, and rounded up. They leave out the functional's own error, which is usually the larger, and all effects of temperature.

These are this log's own runs. The modes and the unstrained crystal's tensors are from those of the earlier logs, whose wall times name their builds.

```
Our DFT code, r²SCAN+rVV10, the stress and forces of a strained cell: 60 atoms (P1 at rest), 3×3×3 k-points, 500 eV, 35 s (median of 12 runs) on one NVIDIA H100 GPU
```

## Limits

All values are at 0 K, for a single domain.
